# Polymorphs under pressure: Nb5Ag3Cl28, polymorph S2

DFT here is VASP in r²SCAN+rVV10.

The nominal charges in Nb5Ag3Cl28 are Nb +5, Ag +1 and Cl -1.

## The polymorphs of Nb5Ag3Cl28 under pressure

Pressure favours the denser polymorph, since its free energy rises at a rate equal to its volume. All are counted from S2, which has the lowest free energy at 300 K among those calculated in DFT, though it need not have the lowest static energy. To first order, one that lies ΔF above it and differs in volume by ΔV overtakes it at P = −ΔF/ΔV, where one GPa times one Å³ is 6.2415 meV. The static energy ΔE gives a second estimate, without vibrations or the orderings' entropy.

No new runs are needed for this. A static energy is that of the polymorph's lowest state, as it was relaxed for the ranking in r²SCAN+rVV10, with no spin–orbit coupling, and a volume is the mean over its states by their shares at 300 K. The free energies are those of the polymorphs' ranking, which adds the learned potential's harmonic vibrations and the orderings' entropy to DFT's energies. A relaxation settles a volume only roughly, so a ΔV within a chosen 0.5%, here 0.128 Å³/atom, is taken to leave the crossing unresolved.

| polymorph | volume (Å³/atom) | ΔV (Å³/atom) | ΔF at 300 K (meV/atom) | static ΔE (meV/atom) | crossing at 300 K (GPa) | static crossing (GPa) |
| --- | --- | --- | --- | --- | --- | --- |
| S2 | 25.520 | 0.000 | 0.00 | 0.00 | — | — |
| S3 | 25.656 | +0.136 | +0.58 | +1.50 | none | none |
| S5 | 25.518 | -0.002 | +0.91 | +1.86 | unresolved | unresolved |
| S4 | 25.436 | -0.084 | +2.34 | +2.08 | unresolved | unresolved |
| S9 | 25.568 | +0.048 | +2.48 | +3.63 | unresolved | unresolved |
| S7 | 25.857 | +0.337 | +4.28 | +4.24 | none | none |
| S27 | 26.017 | +0.497 | +4.86 | +6.57 | none | none |
| S13 | 25.812 | +0.292 | +4.90 | +5.50 | none | none |
| S19 | 25.953 | +0.433 | +4.95 | +6.53 | none | none |
| S12 | 25.977 | +0.457 | +5.16 | +6.28 | none | none |
| S190 | 26.032 | +0.512 | +10.56 | +11.91 | none | none |
| S368 | 26.184 | +0.664 | +14.73 | +15.30 | none | none |
| S473 | 28.004 | +2.484 | +21.65 | +22.37 | none | none |

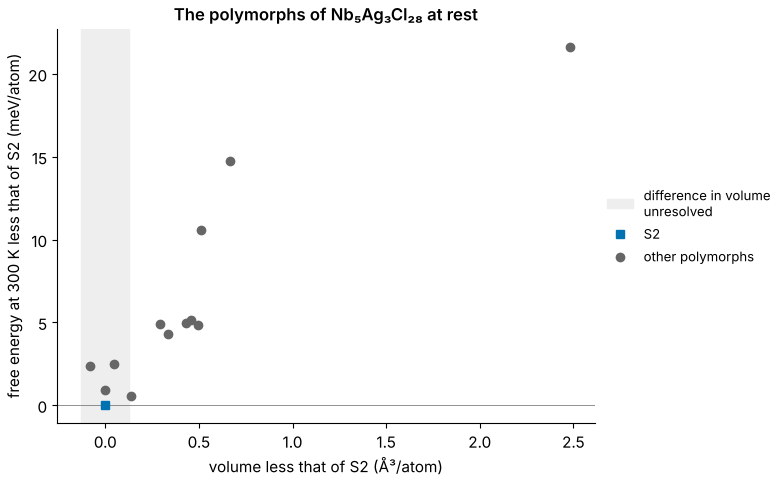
Each polymorph's free energy at 300 K against its static volume, both counted from those of S2. Pressure favours the points to the left.

First order neglects that two polymorphs may compress differently, so it holds only at a pressure that is small beside the bulk modulus. That of S2 is 15.2 GPa, and the order is followed to a fifth of it, 3.0 GPa. No polymorph that is more than 0.5% denser overtakes S2 at 300 K up to 3.0 GPa. Allowing for a volume that is up to 0.128 Å³/atom smaller than calculated, S5 and S4 might overtake S2 below 3.0 GPa.

### How far to trust it

The thermal terms are the learned potential's and harmonic, which is poor for a polymorph with soft modes, and nothing here measures their error. The volumes are static ones at rest, so thermal expansion is left out. Only polymorphs that were calculated in DFT are compared, so a denser one that is high at rest would be missed, and so would decomposition into other compounds.
